# Local structure and the atoms' vibrations: Ba2AuF7, polymorph S1

The nominal charges in Ba2AuF7 are Ba +2, Au +3 and F -1.

The phonons here are calculated in the learned interatomic potential that was used for the structure search.

Total scattering and X-ray absorption fine structure see distances between atoms, blurred by vibration. Neighbours tend to move together, so the blur is less than their separate motions would give. For two atoms joined by the unit vector d, the mean square relative displacement is σ² = d·U₁·d + d·U₂·d − 2⟨(d·u₁)(d·u₂)⟩, where U is an atom's own mean square displacement and the last term is summed over all the phonons with their phases.

## Polymorph S1

The phonons are the learned potential's, from a supercell of 300 atoms and a mesh of 12×10×6 wave vectors. Distances are those of its static structure, with no thermal expansion.

### Near contacts

Each row is a set of contacts that symmetry makes equal, in the first shell of its two elements. Two elements are listed if their shortest distance is within 1.25 times the larger of their nearest-neighbour distances. A shell ends at the widest gap in their distances that begins within 1.35 times the shortest. σ² is in Å². The last column is the share of the two atoms' separate motion at 300 K that their moving together removes.

| Pair | Length (Å) | In the primitive cell | σ² at 20 K | σ² at 100 K | σ² at 200 K | σ² at 300 K | σ² at 450 K | σ² at 600 K | Correlation |
| --- | --- | --- | --- | --- | --- | --- | --- | --- | --- |
| Ba–F | 2.580 | 2 | 0.0041 | 0.0045 | 0.0062 | 0.0084 | 0.0120 | 0.0157 | 57% |
| Ba–F | 2.592 | 2 | 0.0042 | 0.0047 | 0.0066 | 0.0089 | 0.0128 | 0.0167 | 57% |
| Ba–F | 2.603 | 4 | 0.0043 | 0.0048 | 0.0068 | 0.0093 | 0.0133 | 0.0175 | 58% |
| Ba–F | 2.606 | 4 | 0.0043 | 0.0049 | 0.0070 | 0.0095 | 0.0137 | 0.0179 | 54% |
| Ba–F | 2.609 | 2 | 0.0044 | 0.0050 | 0.0072 | 0.0098 | 0.0141 | 0.0185 | 58% |
| Ba–F | 2.640 | 2 | 0.0047 | 0.0055 | 0.0080 | 0.0111 | 0.0159 | 0.0209 | 52% |
| Ba–F | 2.799 | 4 | 0.0063 | 0.0084 | 0.0135 | 0.0193 | 0.0283 | 0.0375 | 25% |
| Ba–F | 2.802 | 4 | 0.0066 | 0.0089 | 0.0145 | 0.0208 | 0.0305 | 0.0404 | 24% |
| Ba–F | 2.814 | 4 | 0.0053 | 0.0070 | 0.0112 | 0.0159 | 0.0232 | 0.0307 | 43% |
| Ba–F | 2.866 | 4 | 0.0056 | 0.0078 | 0.0126 | 0.0179 | 0.0262 | 0.0346 | 36% |
| Ba–F | 2.887 | 4 | 0.0055 | 0.0081 | 0.0135 | 0.0194 | 0.0284 | 0.0376 | 34% |
| Ba–F | 2.971 | 4 | 0.0064 | 0.0100 | 0.0171 | 0.0247 | 0.0363 | 0.0481 | 23% |
| Au–F | 1.910 | 4 | 0.0016 | 0.0016 | 0.0017 | 0.0018 | 0.0022 | 0.0027 | 92% |
| Au–F | 1.926 | 4 | 0.0017 | 0.0017 | 0.0017 | 0.0019 | 0.0023 | 0.0028 | 91% |

Where a shell is narrow, a measurement sees its thermal σ² and the static variance of its lengths added together. By kind, and split at any gap of over 0.2 Å, these are:

| Pair | Contacts in the primitive cell | Mean length (Å) | Static variance (Å²) | Thermal σ² at 20 K (Å²) | At 300 K | Range of lengths (Å) | Range of σ² at 300 K |
| --- | --- | --- | --- | --- | --- | --- | --- |
| Ba–F | 40 | 2.756 | 0.0175 | 0.0053 | 0.0156 | 2.580 to 2.971 | 0.0084 to 0.0247 |
| Au–F | 8 | 1.918 | 0.0001 | 0.0016 | 0.0019 | 1.910 to 1.926 | 0.0018 to 0.0019 |

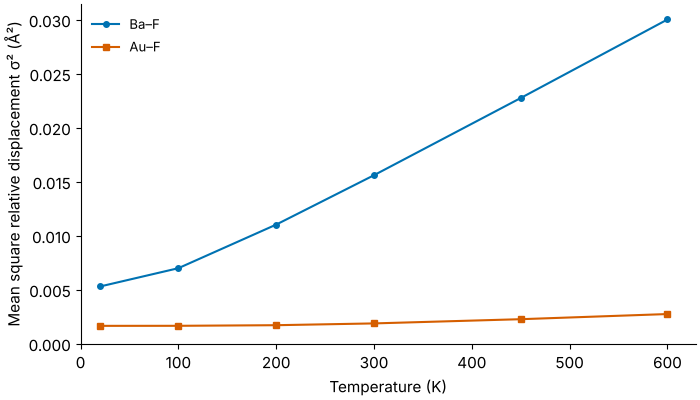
The mean σ² of each kind of near contact in S1. A stiff bond has a small value that rises slowly.

### Pair distribution

Every pair within 13.5 Å adds a Gaussian of variance σ² at its distance. With ρᵢⱼ(r) the pairs of two elements per Å and per atom, each counted from both of its atoms, ρ the atoms per Å³ and w an element's weight, G(r) = Σ wᵢ·wⱼ·ρᵢⱼ(r)/(⟨w⟩²·r) − 4πr·ρ. Here ρ = 1/16.228. For X-rays w is taken as the atomic number, and for neutrons it is the natural element's scattering length in pymatgen's table. At 300 K, in 1/Å²:

| r (Å) | X-rays | neutrons |
| --- | --- | --- |
| 1.20 | −0.93 | −0.93 |
| 1.30 | −1.01 | −1.01 |
| 1.40 | −1.08 | −1.08 |
| 1.50 | −1.16 | −1.16 |
| 1.60 | −1.24 | −1.24 |
| 1.70 | −1.32 | −1.32 |
| 1.80 | −1.28 | −1.25 |
| 1.90 | 2.42 | 3.15 |
| 2.00 | −0.85 | −0.71 |
| 2.10 | −1.63 | −1.63 |
| 2.20 | −1.70 | −1.70 |
| 2.30 | −1.76 | −1.76 |
| 2.40 | −1.60 | −1.52 |
| 2.50 | −0.62 | −0.14 |
| 2.60 | 0.55 | 1.94 |
| 2.70 | 0.51 | 2.76 |
| 2.80 | 0.26 | 2.96 |
| 2.90 | 0.02 | 2.65 |
| 3.00 | −0.54 | 1.48 |
| 3.10 | −1.13 | 0.33 |
| 3.20 | −1.56 | −0.19 |
| 3.30 | −1.90 | −0.40 |
| 3.40 | −2.12 | −0.65 |
| 3.50 | −2.21 | −0.98 |
| 3.60 | −2.31 | −1.42 |
| 3.70 | −2.31 | −1.78 |
| 3.80 | −1.21 | −1.30 |
| 3.90 | 1.49 | −0.97 |
| 4.00 | 3.48 | −0.68 |
| 4.10 | 5.31 | 0.07 |
| 4.20 | 7.73 | 0.93 |
| 4.30 | 7.46 | 1.12 |
| 4.40 | 4.08 | 0.56 |
| 4.50 | 0.72 | 0.16 |
| 4.60 | −0.81 | 0.39 |
| 4.70 | −1.19 | 0.81 |
| 4.80 | −1.41 | 0.85 |
| 4.90 | −1.68 | 0.29 |
| 5.00 | −1.71 | −0.46 |
| 5.10 | −1.36 | −0.76 |
| 5.20 | −0.59 | −0.32 |
| 5.30 | 0.66 | 0.61 |
| 5.40 | 1.34 | 1.20 |
| 5.50 | 0.16 | 0.67 |
| 5.60 | −1.75 | −0.66 |
| 5.70 | −2.74 | −1.66 |
| 5.80 | −2.65 | −1.70 |
| 5.90 | −1.98 | −0.94 |
| 6.00 | −1.52 | −0.04 |
| 6.10 | −1.70 | 0.45 |
| 6.20 | −2.10 | 0.64 |
| 6.30 | −1.94 | 0.94 |
| 6.40 | −0.83 | 1.35 |
| 6.50 | 0.70 | 1.42 |
| 6.60 | 1.72 | 0.81 |
| 6.70 | 1.65 | −0.27 |
| 6.80 | 1.46 | −1.12 |
| 6.90 | 2.37 | −1.27 |
| 7.00 | 3.05 | −0.80 |
| 7.10 | 1.96 | −0.10 |
| 7.20 | 0.15 | 0.46 |
| 7.30 | −0.89 | 0.63 |
| 7.40 | −1.04 | 0.35 |
| 7.50 | −0.84 | −0.39 |
| 7.60 | −0.35 | −1.13 |
| 7.70 | −0.18 | −1.44 |
| 7.80 | −0.81 | −1.19 |
| 7.90 | −1.17 | −0.46 |
| 8.00 | −0.87 | 0.31 |

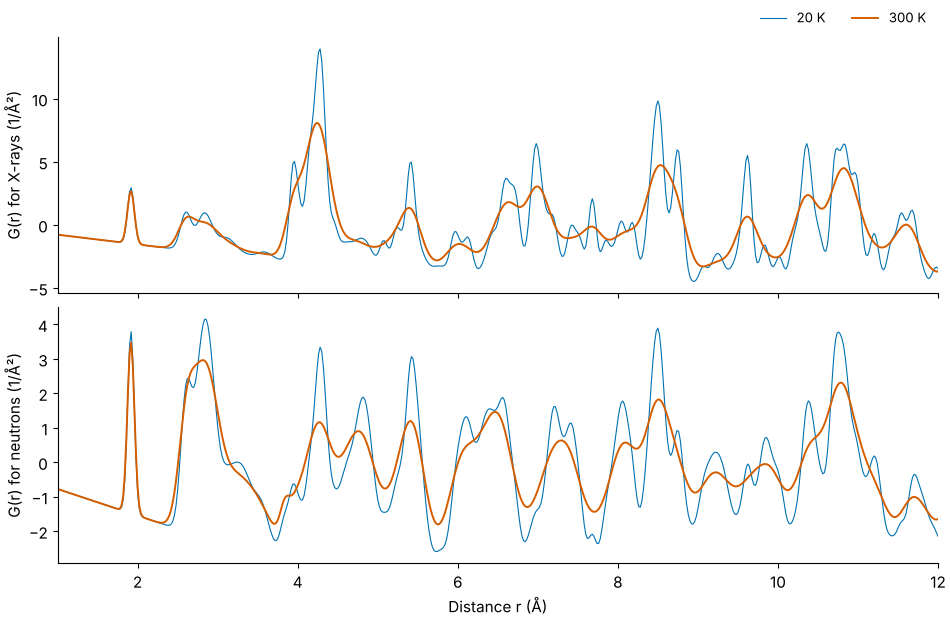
The reduced pair distribution function of S1 at 20 and 300 K, weighted for X-rays and for neutrons. The peaks' widths come from harmonic vibration alone, with no instrument's blur.

### Kinetic energies and isotopes

An atom's kinetic energy K is half of its share of every mode's energy, and its mean force constant is its mass times its mean square angular frequency. K exceeds the classical 3kT/2 by an amount that, when hot, goes as the force constant over the mass, so among one element's sites the stiffest draws the heavy isotopes most. Modes too soft to count elsewhere are given their classical energy here. For a nominal isotope one unit heavier than the element's mean mass m, whether or not it has one, ln β = (K/kT − 3/2)/(m + 1), to first order in the mass. For the first site below at 300 K that is (42.596/25.852 − 1.5)/(19.00 + 1) = 7.38×10⁻³. Between two phases at equilibrium the difference of their 1000 ln β is the vibrational part of the fractionation, per thousand. In the heaviest elements the nucleus's size matters more.

| Element | Atoms | Nearest neighbour (Å) | K at 20 K (meV) | K at 300 K | K at 600 K | Force constant (N/m) | 1000 ln β at 300 K | At 600 K |
| --- | --- | --- | --- | --- | --- | --- | --- | --- |
| F | 2 | 2.592 | 20.346 | 42.596 | 79.503 | 59 | 7.38 | 1.88 |
| F | 2 | 2.603 | 23.836 | 43.860 | 80.159 | 79 | 9.83 | 2.52 |
| F | 2 | 2.580 | 20.026 | 42.445 | 79.425 | 57 | 7.09 | 1.81 |
| F | 4 | 1.926 | 29.195 | 47.881 | 82.436 | 151 | 17.61 | 4.72 |
| F | 4 | 1.910 | 29.768 | 48.337 | 82.705 | 160 | 18.49 | 4.98 |
| Ba | 2 | 2.580 | 10.366 | 39.872 | 78.108 | 121 | 0.31 | 0.08 |
| Ba | 2 | 2.592 | 10.373 | 39.876 | 78.110 | 121 | 0.31 | 0.08 |
| Au | 2 | 1.910 | 13.822 | 42.366 | 79.491 | 622 | 0.70 | 0.19 |

## Limits

As a test, six supercells were drawn from the harmonic phonons' own distribution of displacements, with zero-point motion. This is the rms force that the harmonic constants miss in them, as a share of the whole, at the first of 100, 300 and 600 K where it passes 40%. A large share need not shift an element's mean frequency much.

| T (K) | All atoms of S1 | F | Ba | Au |
| --- | --- | --- | --- | --- |
| 600 | 38% | 40% | 48% | 27% |

The motion is harmonic, so the peaks are symmetric. These values have no error bar of their own. For Ba in S1 48% of the rms force isn't harmonic at 600 K, so that element's motion is rough from there. No separate long-range electric term is added to the phonons, so the splitting of longitudinal from transverse optical modes is missing at Γ and rough near it.
